# The search for the structures of Ba12Zr2Ti2Si3Ge3Pb2O36 (part 1 of 2)

The nominal charges in Ba12Zr2Ti2Si3Ge3Pb2O36 are Ba +2, Zr +4, Ti +4, Si +4, Ge +4, Pb +4 and O -2. A search relaxed 32408 starts, in cells of up to 60 atoms, and found 3910 distinct states, numbered from the lowest. These energies come from a learned interatomic potential, not from DFT, and are for static structures at zero pressure. They are in meV per atom above the lowest state. A structure is given by its space group, its conventional cell in Å and degrees, and one atom of each site, with its Wyckoff position and fractional coordinates. Wave vectors and meshes refer to the primitive cell that was calculated, which isn't always the one printed. An atom's neighbours are those within 1.2 times the distance of its nearest, with each distance scaled by the two atoms' covalent radii, and any within the sum of those radii.

## The course of the search

Of the states, 3 lie within 5 meV/atom of the lowest, 30 within 10, 953 within 25, 2815 within 50 and 3604 within 100. After the first search, 3 more lineages each began from starts of their own, and then all were merged. Before the merger the first search ended at +10.1 meV/atom, and the others at +14.8, +7.2 and 0.0. No start reached the lowest state directly: it came from changing or reordering another, so a lower state may well exist. Within 50 meV/atom of it, starts reached 2809 states, 2296 of them only once and 156 twice. By the Chao1 estimate about 16781 more in that range were missed.

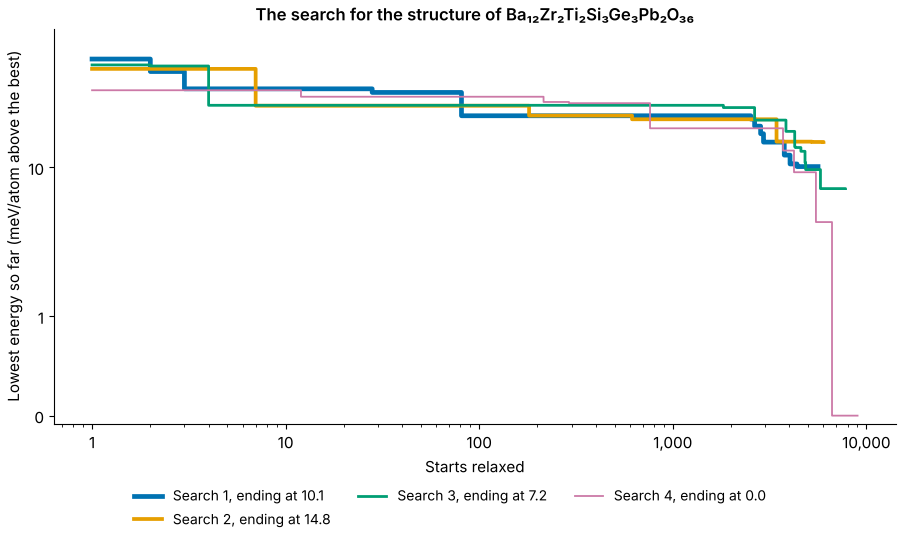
The lowest energy against the number of starts in 4 independent searches, which ended at 10.1, 14.8, 7.2 and 0.0 meV/atom above the lowest state. They were then merged, and 3,960 more starts, not shown, found nothing lower. The energy axis is linear up to 1 meV/atom and logarithmic above.

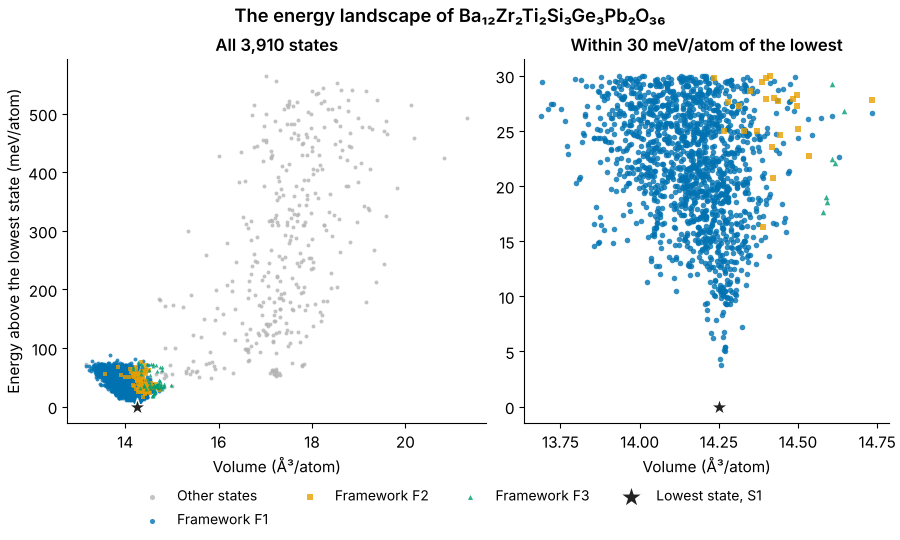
The energy and volume of the 3,910 states that the search relaxed fully, of which 1,465 lie within 30 meV/atom of the lowest. The lowest, S1, has space group P1 and 14.25 Å³/atom. Only the lower starts were followed to the end, so high states are under-counted. A framework's colour marks any state that loosely matches its geometry, in a cell of any size.

## The low-lying structures

S1, with 60 atoms in the cell that was calculated:
P1; a 9.980, b 10.136, c 10.236, α 60.7, β 80.9, γ 71.3
Ba 0.872 0.409 0.983
Ba 0.616 0.155 0.997
Ba 0.377 0.560 0.678
Ba 0.112 0.320 0.669
Ba 0.865 0.697 0.337
Ba 0.638 0.467 0.338
Ba 0.387 0.849 0.996
Ba 0.131 0.609 0.985
Ba 0.887 0.011 0.670
Ba 0.635 0.754 0.679
Ba 0.367 0.200 0.336
Ba 0.136 0.970 0.329
Zr 0.001 0.997 0.003
Zr 0.502 0.168 0.663
Ti 0.002 0.332 0.334
Ti 0.499 0.838 0.330
Si 0.501 0.472 0.057
Si 0.767 0.346 0.690
Si 0.006 0.698 0.608
Ge 0.265 0.215 0.981
Ge 0.736 0.805 0.985
Ge 0.238 0.956 0.681
Pb 0.252 0.584 0.333
Pb 0.752 0.085 0.332
O 0.158 0.405 0.891
O 0.387 0.214 0.832
O 0.419 0.422 0.973
O 0.152 0.101 0.996
O 0.115 0.280 0.205
O 0.373 0.084 0.139
O 0.608 0.659 0.459
O 0.862 0.391 0.536
O 0.919 0.570 0.689
O 0.658 0.263 0.669
O 0.674 0.452 0.765
O 0.883 0.205 0.824
O 0.110 0.780 0.164
O 0.378 0.533 0.161
O 0.368 0.743 0.295
O 0.131 0.428 0.371
O 0.127 0.637 0.503
O 0.395 0.389 0.502
O 0.614 0.957 0.837
O 0.843 0.707 0.892
O 0.849 0.899 0.005
O 0.589 0.600 0.976
O 0.628 0.775 0.143
O 0.888 0.514 0.209
O 0.128 0.088 0.525
O 0.384 0.895 0.456
O 0.348 0.073 0.665
O 0.089 0.750 0.689
O 0.117 0.954 0.833
O 0.347 0.767 0.772
O 0.614 0.308 0.173
O 0.886 0.073 0.153
O 0.871 0.205 0.370
O 0.633 0.965 0.296
O 0.617 0.099 0.510
O 0.891 0.862 0.492
Ba has 9 to 11 O at 2.61–3.23 Å (uncounted ones from 3.17); Zr has 6 O at 2.05–2.12 Å; Ti has 4 O at 1.76–2.02 Å; Si has 4 O at 1.60–1.67 Å; Ge has 4 O at 1.72–1.81 Å; Pb has 6 O at 2.12–2.19 Å.
Volume 14.25 Å³/atom. Energy 0.0 meV/atom.
By those neighbours, the Ba polyhedra share corners, edges and faces with one another and form a three-dimensional network; no two Zr share an anion; no two Ti share an anion; no two Si share an anion; no two Ge share an anion; no two Pb share an anion. All the bonds between cations and anions together form a three-dimensional network.

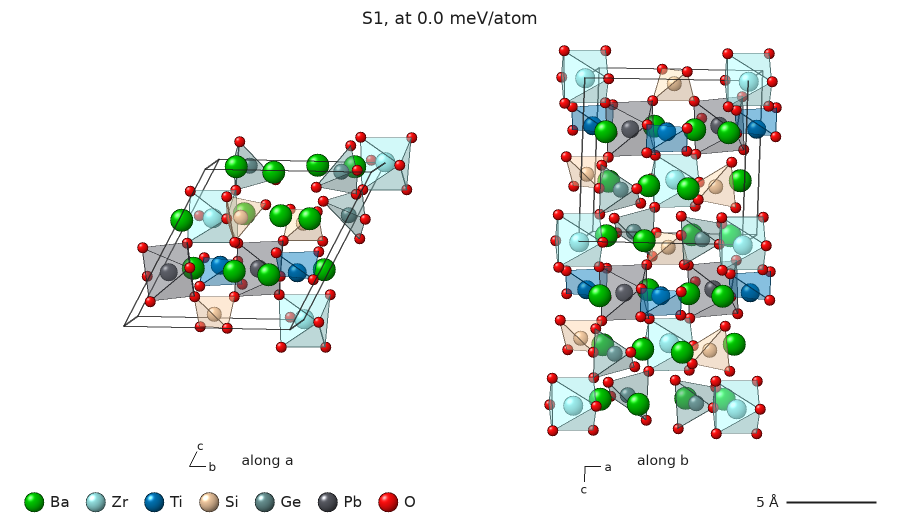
S1, at 0.0 meV/atom, seen along a (left) and along b (right), with its conventional cell outlined. Polyhedra are drawn round Zr, Ti, Si, Ge and Pb, and the bonds of Ba are left out.

S2, with 60 atoms in the cell that was calculated:
P1; a 9.991, b 10.162, c 10.207, α 60.7, β 80.7, γ 71.1
Ba 0.123 0.606 0.994
Ba 0.389 0.848 0.994
Ba 0.630 0.752 0.682
Ba 0.883 0.015 0.669
Ba 0.132 0.968 0.328
Ba 0.364 0.197 0.338
Ba 0.612 0.155 0.996
Ba 0.864 0.410 0.991
Ba 0.109 0.313 0.670
Ba 0.378 0.557 0.679
Ba 0.636 0.472 0.332
Ba 0.860 0.696 0.333
Zr 0.996 0.997 0.003
Zr 0.500 0.169 0.662
Ti 0.002 0.327 0.337
Ti 0.494 0.840 0.329
Si 0.734 0.819 0.977
Si 0.493 0.470 0.058
Si 0.764 0.346 0.688
Ge 0.237 0.951 0.684
Ge 0.005 0.689 0.621
Ge 0.259 0.216 0.981
Pb 0.747 0.083 0.333
Pb 0.250 0.582 0.333
O 0.826 0.715 0.898
O 0.618 0.964 0.844
O 0.583 0.594 0.976
O 0.845 0.897 0.001
O 0.891 0.507 0.210
O 0.638 0.774 0.130
O 0.379 0.893 0.457
O 0.126 0.088 0.528
O 0.091 0.755 0.699
O 0.349 0.066 0.668
O 0.348 0.764 0.773
O 0.117 0.950 0.837
O 0.877 0.077 0.149
O 0.604 0.306 0.181
O 0.627 0.965 0.295
O 0.868 0.203 0.368
O 0.888 0.863 0.485
O 0.618 0.088 0.517
O 0.380 0.218 0.828
O 0.150 0.406 0.893
O 0.146 0.102 0.996
O 0.414 0.416 0.976
O 0.369 0.081 0.137
O 0.116 0.272 0.209
O 0.860 0.390 0.534
O 0.606 0.660 0.455
O 0.653 0.267 0.664
O 0.906 0.558 0.696
O 0.878 0.201 0.821
O 0.669 0.450 0.765
O 0.367 0.537 0.156
O 0.102 0.782 0.170
O 0.128 0.427 0.371
O 0.369 0.740 0.291
O 0.397 0.383 0.494
O 0.142 0.620 0.515
Ba has 9 to 11 O at 2.63–3.21 Å (uncounted ones from 3.21); Zr has 6 O at 2.05–2.12 Å; Ti has 4 O at 1.76–2.02 Å; Si has 4 O at 1.60–1.67 Å; Ge has 4 O at 1.71–1.80 Å; Pb has 6 O at 2.11–2.18 Å.
Volume 14.26 Å³/atom. Energy +3.8 meV/atom.
By those neighbours, the Ba polyhedra share corners, edges and faces with one another and form a three-dimensional network; no two Zr share an anion; no two Ti share an anion; no two Si share an anion; no two Ge share an anion; no two Pb share an anion. All the bonds between cations and anions together form a three-dimensional network.

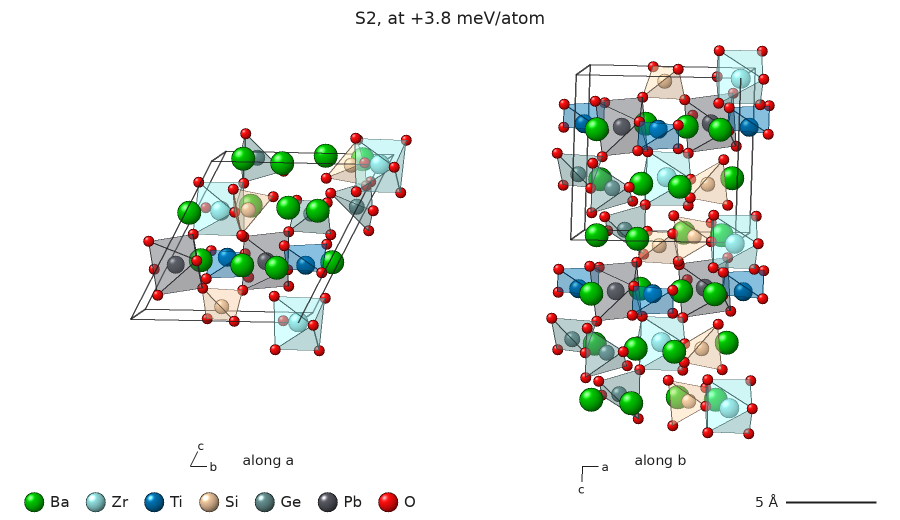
S2, at +3.8 meV/atom, seen along a (left) and along b (right), with its conventional cell outlined. Polyhedra are drawn round Zr, Ti, Si, Ge and Pb, and the bonds of Ba are left out.

S3, with 60 atoms in the cell that was calculated:
P1; a 9.983, b 10.153, c 10.254, α 60.4, β 80.8, γ 71.2
Ba 0.874 0.403 0.992
Ba 0.610 0.157 0.995
Ba 0.378 0.559 0.679
Ba 0.111 0.316 0.668
Ba 0.864 0.700 0.336
Ba 0.635 0.469 0.338
Ba 0.386 0.851 0.993
Ba 0.135 0.600 0.992
Ba 0.884 0.016 0.670
Ba 0.631 0.755 0.680
Ba 0.363 0.202 0.330
Ba 0.135 0.974 0.325
Zr 0.000 0.998 0.002
Zr 0.500 0.168 0.662
Ti 0.997 0.335 0.336
Ti 0.498 0.839 0.328
Si 0.263 0.208 0.972
Si 0.503 0.475 0.056
Si 0.764 0.347 0.690
Ge 0.004 0.692 0.622
Ge 0.738 0.804 0.984
Ge 0.236 0.955 0.680
Pb 0.252 0.585 0.333
Pb 0.749 0.086 0.331
O 0.170 0.390 0.899
O 0.379 0.202 0.837
O 0.421 0.428 0.971
O 0.152 0.107 0.991
O 0.107 0.285 0.207
O 0.358 0.099 0.125
O 0.608 0.661 0.458
O 0.859 0.390 0.537
O 0.913 0.554 0.700
O 0.653 0.264 0.671
O 0.668 0.453 0.764
O 0.879 0.205 0.825
O 0.112 0.781 0.162
O 0.381 0.530 0.164
O 0.369 0.745 0.292
O 0.128 0.432 0.369
O 0.132 0.636 0.503
O 0.392 0.391 0.505
O 0.616 0.956 0.834
O 0.846 0.706 0.891
O 0.849 0.899 0.004
O 0.590 0.603 0.977
O 0.627 0.779 0.140
O 0.883 0.518 0.211
O 0.125 0.090 0.524
O 0.381 0.898 0.452
O 0.347 0.073 0.660
O 0.098 0.754 0.697
O 0.117 0.958 0.832
O 0.349 0.768 0.771
O 0.619 0.309 0.169
O 0.888 0.068 0.157
O 0.866 0.207 0.369
O 0.627 0.970 0.292
O 0.611 0.107 0.505
O 0.876 0.865 0.499
Ba has 9 to 11 O at 2.63–3.18 Å (uncounted ones from 3.20); Zr has 6 O at 2.04–2.12 Å; Ti has 4 O at 1.75–2.02 Å; Si has 4 O at 1.60–1.67 Å; Ge has 4 O at 1.71–1.81 Å; Pb has 6 O at 2.12–2.17 Å.
Volume 14.25 Å³/atom. Energy +4.3 meV/atom.
By those neighbours, the Ba polyhedra share corners, edges and faces with one another and form a three-dimensional network; no two Zr share an anion; no two Ti share an anion; no two Si share an anion; no two Ge share an anion; no two Pb share an anion. All the bonds between cations and anions together form a three-dimensional network.

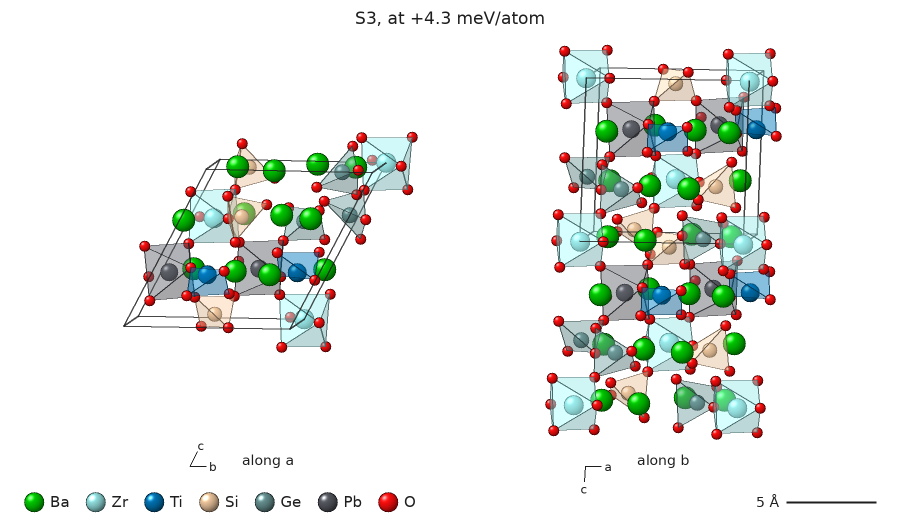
S3, at +4.3 meV/atom, seen along a (left) and along b (right), with its conventional cell outlined. Polyhedra are drawn round Zr, Ti, Si, Ge and Pb, and the bonds of Ba are left out.

S4, with 60 atoms in the cell that was calculated:
P1; a 9.983, b 10.152, c 10.262, α 60.4, β 80.9, γ 71.3
Ba 0.872 0.409 0.982
Ba 0.615 0.152 0.997
Ba 0.369 0.572 0.670
Ba 0.109 0.320 0.672
Ba 0.863 0.698 0.336
Ba 0.635 0.466 0.340
Ba 0.384 0.855 0.997
Ba 0.127 0.612 0.982
Ba 0.890 0.012 0.671
Ba 0.630 0.761 0.670
Ba 0.364 0.197 0.340
Ba 0.136 0.970 0.335
Zr 0.999 0.999 0.005
Zr 0.499 0.170 0.664
Ti 0.999 0.334 0.335
Ti 0.499 0.838 0.327
Si 0.763 0.348 0.691
Si 0.999 0.697 0.609
Si 0.236 0.965 0.691
Ge 0.263 0.216 0.982
Ge 0.499 0.480 0.044
Ge 0.736 0.805 0.983
Pb 0.247 0.585 0.333
Pb 0.751 0.085 0.333
O 0.153 0.405 0.891
O 0.384 0.211 0.834
O 0.408 0.420 0.964
O 0.149 0.102 0.001
O 0.114 0.280 0.209
O 0.371 0.085 0.141
O 0.610 0.657 0.455
O 0.860 0.390 0.539
O 0.914 0.568 0.689
O 0.654 0.264 0.670
O 0.667 0.455 0.764
O 0.878 0.208 0.828
O 0.109 0.779 0.160
O 0.371 0.534 0.164
O 0.366 0.742 0.297
O 0.126 0.428 0.375
O 0.118 0.643 0.498
O 0.388 0.391 0.505
O 0.614 0.959 0.835
O 0.845 0.708 0.891
O 0.850 0.900 0.001
O 0.591 0.619 0.965
O 0.627 0.778 0.141
O 0.884 0.514 0.209
O 0.139 0.075 0.539
O 0.389 0.891 0.455
O 0.344 0.069 0.670
O 0.085 0.746 0.689
O 0.121 0.968 0.828
O 0.332 0.784 0.764
O 0.627 0.306 0.165
O 0.889 0.066 0.159
O 0.873 0.201 0.375
O 0.633 0.965 0.297
O 0.611 0.107 0.505
O 0.881 0.863 0.497
Ba has 10 or 11 O at 2.62–3.15 Å (uncounted ones from 3.24); Zr has 6 O at 2.05–2.12 Å; Ti has 4 O at 1.76–2.02 Å; Si has 4 O at 1.60–1.67 Å; Ge has 4 O at 1.72–1.80 Å; Pb has 6 O at 2.13–2.16 Å.
Volume 14.27 Å³/atom. Energy +5.0 meV/atom.
By those neighbours, the Ba polyhedra share corners, edges and faces with one another and form a three-dimensional network; no two Zr share an anion; no two Ti share an anion; no two Si share an anion; no two Ge share an anion; no two Pb share an anion. All the bonds between cations and anions together form a three-dimensional network.

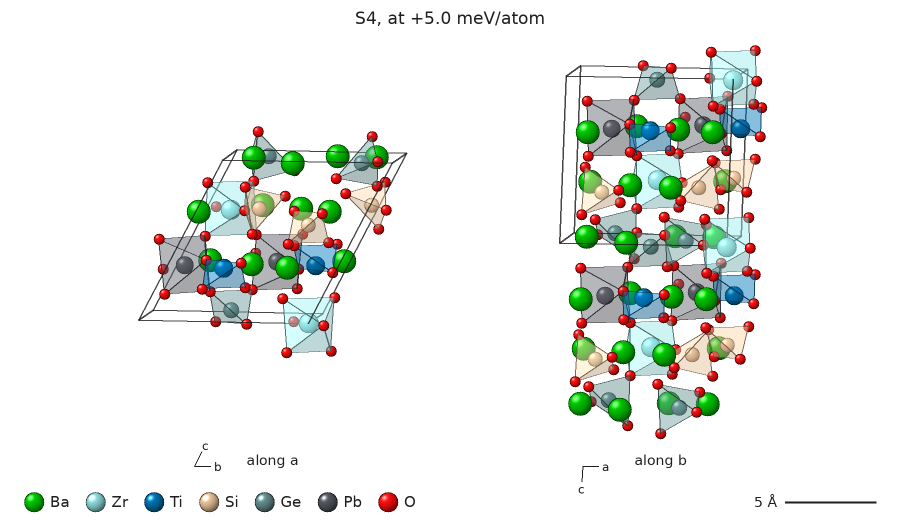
S4, at +5.0 meV/atom, seen along a (left) and along b (right), with its conventional cell outlined. Polyhedra are drawn round Zr, Ti, Si, Ge and Pb, and the bonds of Ba are left out.

S5, with 60 atoms in the cell that was calculated:
C2; a 10.165, b 17.821, c 9.985, α 90.0, β 108.8, γ 90.0
Ba 4c 0.102 0.505 0.869
Ba 4c 0.347 0.502 0.614
Ba 4c 0.095 0.662 0.374
Ba 4c 0.349 0.665 0.111
Ba 4c 0.135 0.832 0.864
Ba 4c 0.364 0.831 0.635
Zr 2a 0.000 0.998 0.000
Zr 2b 0.500 0.668 0.500
Ti 2a 0.500 0.833 0.000
Ti 2b 0.000 0.837 0.500
Si 2b 0.500 0.972 0.500
Si 4c 0.310 0.655 0.764
Ge 4c 0.294 0.510 0.262
Ge 2a 0.000 0.688 0.000
Pb 4c 0.251 0.833 0.251
O 4c 0.148 0.555 0.156
O 4c 0.372 0.583 0.385
O 4c 0.089 0.514 0.416
O 4c 0.397 0.500 0.148
O 4c 0.618 0.896 0.114
O 4c 0.845 0.930 0.370
O 4c 0.117 0.773 0.612
O 4c 0.346 0.731 0.862
O 4c 0.099 0.652 0.906
O 4c 0.405 0.666 0.657
O 4c 0.167 0.619 0.665
O 4c 0.381 0.587 0.878
O 4c 0.143 0.921 0.112
O 4c 0.390 0.917 0.381
O 4c 0.112 0.853 0.369
O 4c 0.387 0.815 0.129
O 4c 0.115 0.749 0.127
O 4c 0.359 0.748 0.391
Ba has 9 to 11 O at 2.63–3.20 Å (uncounted ones from 3.16); Zr has 6 O at 2.06–2.12 Å; Ti has 4 O at 1.76–2.02 Å; Si has 4 O at 1.60–1.67 Å; Ge has 4 O at 1.71–1.80 Å; Pb has 6 O at 2.12–2.17 Å.
Volume 14.27 Å³/atom. Energy +5.2 meV/atom.
By those neighbours, the Ba polyhedra share corners, edges and faces with one another and form a three-dimensional network; no two Zr share an anion; no two Ti share an anion; no two Si share an anion; no two Ge share an anion; no two Pb share an anion. All the bonds between cations and anions together form a three-dimensional network.

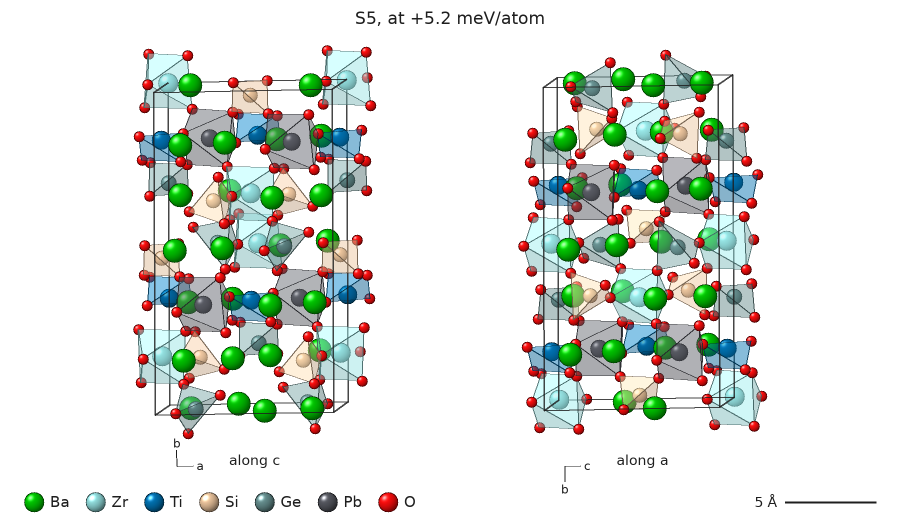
S5, at +5.2 meV/atom, seen along c (left) and along a (right), with its conventional cell outlined. Polyhedra are drawn round Zr, Ti, Si, Ge and Pb, and the bonds of Ba are left out.

S6, with 60 atoms in the cell that was calculated:
P1; a 9.983, b 10.155, c 10.207, α 60.9, β 80.6, γ 71.2
Ba 0.870 0.412 0.985
Ba 0.616 0.160 0.997
Ba 0.377 0.561 0.679
Ba 0.111 0.321 0.670
Ba 0.864 0.697 0.337
Ba 0.637 0.467 0.341
Ba 0.385 0.848 0.999
Ba 0.128 0.609 0.988
Ba 0.887 0.008 0.673
Ba 0.635 0.753 0.681
Ba 0.366 0.200 0.338
Ba 0.135 0.973 0.329
Zr 0.252 0.583 0.336
Zr 0.500 0.170 0.664
Ti 0.002 0.334 0.337
Ti 0.498 0.837 0.331
Si 0.498 0.473 0.062
Si 0.768 0.346 0.688
Si 0.008 0.697 0.606
Ge 0.266 0.217 0.981
Ge 0.732 0.807 0.988
Ge 0.238 0.955 0.684
Pb 0.001 0.996 0.006
Pb 0.751 0.085 0.335
O 0.153 0.403 0.896
O 0.389 0.227 0.829
O 0.414 0.426 0.978
O 0.164 0.096 0.990
O 0.115 0.277 0.211
O 0.374 0.086 0.138
O 0.607 0.661 0.462
O 0.862 0.395 0.533
O 0.919 0.572 0.689
O 0.658 0.264 0.666
O 0.675 0.449 0.767
O 0.887 0.204 0.817
O 0.113 0.774 0.172
O 0.378 0.533 0.171
O 0.368 0.736 0.306
O 0.130 0.433 0.367
O 0.127 0.634 0.499
O 0.391 0.389 0.501
O 0.610 0.961 0.842
O 0.841 0.713 0.893
O 0.838 0.900 0.021
O 0.587 0.599 0.979
O 0.623 0.771 0.148
O 0.888 0.512 0.209
O 0.127 0.088 0.531
O 0.383 0.900 0.455
O 0.343 0.074 0.674
O 0.093 0.747 0.687
O 0.115 0.933 0.841
O 0.352 0.769 0.769
O 0.610 0.308 0.178
O 0.889 0.092 0.149
O 0.868 0.203 0.375
O 0.636 0.965 0.296
O 0.615 0.094 0.515
O 0.895 0.862 0.489
Ba has 9 to 11 O at 2.61–3.25 Å (uncounted ones from 3.14); Zr has 6 O at 2.06–2.12 Å; Ti has 4 O at 1.76–2.06 Å; Si has 4 O at 1.60–1.67 Å; Ge has 4 O at 1.72–1.82 Å; Pb has 6 O at 2.11–2.20 Å.
Volume 14.27 Å³/atom. Energy +5.4 meV/atom.
By those neighbours, the Ba polyhedra share corners, edges and faces with one another and form a three-dimensional network; the Zr polyhedra share corners with one another and form isolated groups; no two Ti share an anion; no two Si share an anion; no two Ge share an anion; the Pb polyhedra share corners with one another and form isolated groups. All the bonds between cations and anions together form a three-dimensional network.

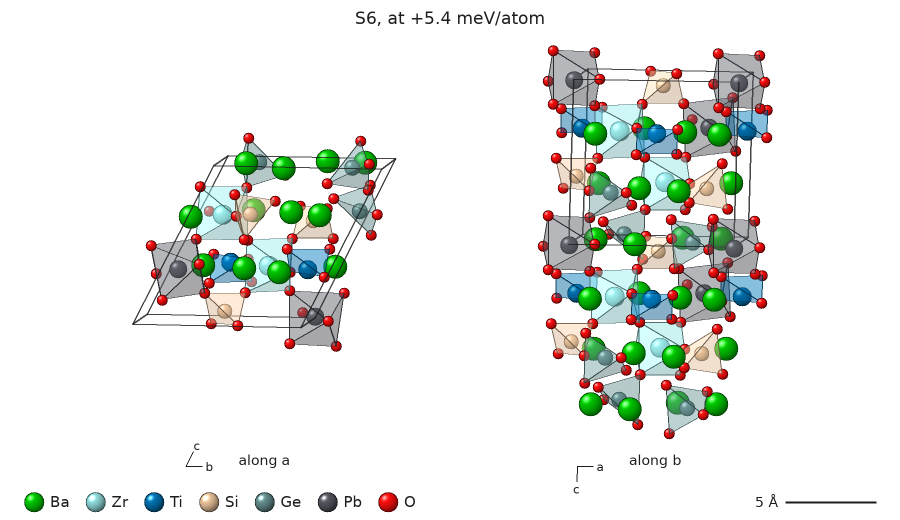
S6, at +5.4 meV/atom, seen along a (left) and along b (right), with its conventional cell outlined. Polyhedra are drawn round Zr, Ti, Si, Ge and Pb, and the bonds of Ba are left out.

S7, with 60 atoms in the cell that was calculated:
P1; a 9.986, b 10.147, c 10.254, α 60.5, β 80.7, γ 71.3
Ba 0.127 0.615 0.982
Ba 0.385 0.853 0.997
Ba 0.624 0.766 0.678
Ba 0.889 0.013 0.668
Ba 0.137 0.972 0.335
Ba 0.363 0.199 0.339
Ba 0.613 0.164 0.993
Ba 0.868 0.414 0.983
Ba 0.115 0.325 0.667
Ba 0.369 0.572 0.677
Ba 0.634 0.470 0.336
Ba 0.864 0.707 0.327
Zr 0.001 0.004 0.002
Zr 0.248 0.590 0.330
Ti 0.998 0.342 0.332
Ti 0.502 0.836 0.328
Si 0.495 0.478 0.059
Si 0.232 0.966 0.691
Si 0.999 0.698 0.603
Ge 0.735 0.811 0.982
Ge 0.263 0.219 0.982
Ge 0.767 0.367 0.679
Pb 0.750 0.088 0.330
Pb 0.498 0.176 0.661
O 0.839 0.714 0.887
O 0.607 0.958 0.839
O 0.581 0.607 0.976
O 0.847 0.908 0.999
O 0.887 0.521 0.200
O 0.628 0.779 0.142
O 0.392 0.892 0.453
O 0.138 0.074 0.539
O 0.086 0.742 0.686
O 0.332 0.076 0.676
O 0.332 0.788 0.761
O 0.116 0.962 0.829
O 0.890 0.073 0.155
O 0.613 0.312 0.169
O 0.635 0.968 0.291
O 0.866 0.208 0.371
O 0.885 0.866 0.492
O 0.606 0.092 0.509
O 0.387 0.235 0.828
O 0.150 0.406 0.896
O 0.157 0.100 0.995
O 0.408 0.432 0.976
O 0.373 0.088 0.138
O 0.113 0.277 0.212
O 0.876 0.397 0.520
O 0.615 0.655 0.458
O 0.665 0.266 0.654
O 0.912 0.570 0.683
O 0.889 0.217 0.828
O 0.656 0.463 0.772
O 0.379 0.533 0.172
O 0.114 0.782 0.159
O 0.130 0.438 0.361
O 0.368 0.738 0.301
O 0.384 0.398 0.499
O 0.116 0.644 0.489
Ba has 10 or 11 O at 2.61–3.21 Å (uncounted ones from 3.24); Zr has 6 O at 2.05–2.11 Å; Ti has 4 O at 1.75–2.05 Å; Si has 4 O at 1.60–1.68 Å; Ge has 4 O at 1.72–1.81 Å; Pb has 6 O at 2.10–2.19 Å.
Volume 14.27 Å³/atom. Energy +5.4 meV/atom.
By those neighbours, the Ba polyhedra share corners, edges and faces with one another and form a three-dimensional network; the Zr polyhedra share corners with one another and form isolated groups; no two Ti share an anion; no two Si share an anion; no two Ge share an anion; the Pb polyhedra share corners with one another and form isolated groups. All the bonds between cations and anions together form a three-dimensional network.

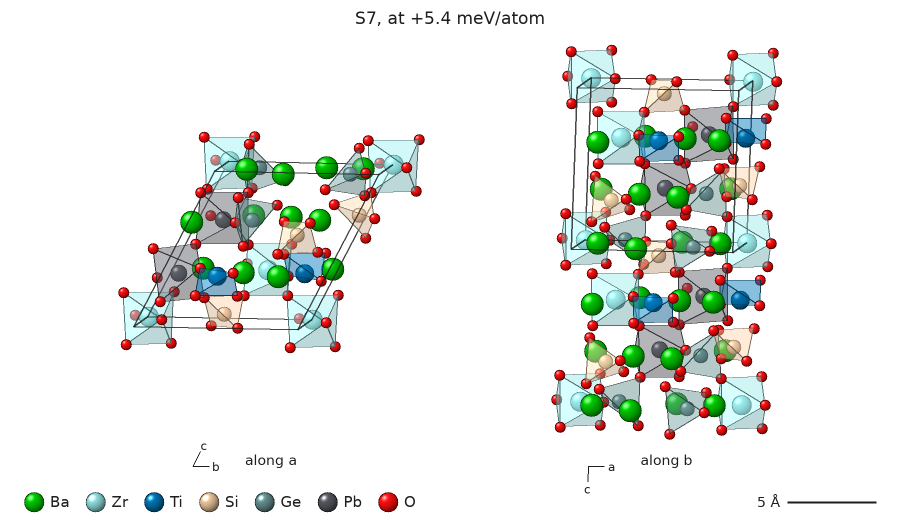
S7, at +5.4 meV/atom, seen along a (left) and along b (right), with its conventional cell outlined. Polyhedra are drawn round Zr, Ti, Si, Ge and Pb, and the bonds of Ba are left out.

S8, with 60 atoms in the cell that was calculated:
P1; a 10.020, b 10.148, c 10.239, α 60.3, β 80.3, γ 70.7
Ba 0.118 0.620 0.994
Ba 0.381 0.851 0.998
Ba 0.627 0.769 0.693
Ba 0.885 0.038 0.674
Ba 0.137 0.972 0.334
Ba 0.364 0.198 0.349
Ba 0.627 0.172 0.982
Ba 0.872 0.416 0.987
Ba 0.107 0.320 0.682
Ba 0.357 0.569 0.688
Ba 0.636 0.474 0.315
Ba 0.883 0.712 0.320
Zr 0.758 0.088 0.337
Zr 0.499 0.178 0.664
Ti 0.002 0.334 0.342
Ti 0.998 0.019 0.006
Si 0.741 0.833 0.980
Si 0.500 0.465 0.063
Si 0.996 0.709 0.612
Ge 0.234 0.959 0.694
Ge 0.263 0.214 0.990
Ge 0.728 0.431 0.629
Pb 0.509 0.845 0.316
Pb 0.247 0.583 0.337
O 0.827 0.718 0.910
O 0.629 0.978 0.843
O 0.583 0.597 0.988
O 0.855 0.906 0.005
O 0.890 0.516 0.217
O 0.640 0.787 0.133
O 0.390 0.877 0.485
O 0.131 0.087 0.532
O 0.078 0.754 0.698
O 0.357 0.064 0.674
O 0.335 0.764 0.791
O 0.113 0.972 0.840
O 0.900 0.046 0.175
O 0.623 0.298 0.172
O 0.649 0.964 0.302
O 0.871 0.208 0.363
O 0.882 0.877 0.499
O 0.617 0.112 0.507
O 0.383 0.210 0.841
O 0.154 0.405 0.898
O 0.156 0.089 0.020
O 0.419 0.420 0.977
O 0.376 0.091 0.147
O 0.118 0.280 0.214
O 0.885 0.365 0.545
O 0.650 0.619 0.473
O 0.638 0.295 0.653
O 0.910 0.581 0.690
O 0.901 0.200 0.872
O 0.669 0.463 0.781
O 0.384 0.511 0.180
O 0.122 0.775 0.161
O 0.128 0.427 0.381
O 0.382 0.729 0.296
O 0.380 0.393 0.510
O 0.118 0.653 0.502
Ba has 9 to 12 O at 2.61–3.23 Å (uncounted ones from 3.19); Zr has 6 O at 2.04–2.13 Å; Ti has 4 or 6 O at 1.73–2.22 Å (uncounted ones from 2.32); Si has 4 O at 1.60–1.69 Å; Ge has 4 O at 1.72–1.80 Å; Pb has 6 O at 2.04–2.31 Å.
Volume 14.23 Å³/atom. Energy +6.2 meV/atom.
By those neighbours, the Ba polyhedra share corners, edges and faces with one another and form a three-dimensional network; the Zr polyhedra share corners with one another and form isolated groups; no two Ti share an anion; no two Si share an anion; no two Ge share an anion; the Pb polyhedra share corners with one another and form isolated groups. All the bonds between cations and anions together form a three-dimensional network.

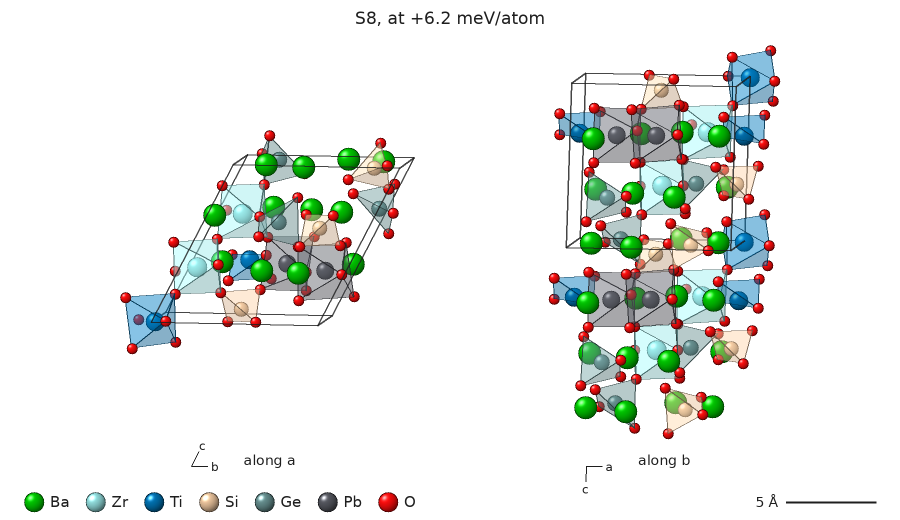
S8, at +6.2 meV/atom, seen along a (left) and along b (right), with its conventional cell outlined. Polyhedra are drawn round Zr, Ti, Si, Ge and Pb, and the bonds of Ba are left out.

S9, with 60 atoms in the cell that was calculated:
P1; a 10.027, b 10.157, c 10.211, α 60.7, β 80.8, γ 70.7
Ba 0.877 0.399 0.988
Ba 0.623 0.159 0.997
Ba 0.378 0.550 0.687
Ba 0.111 0.299 0.673
Ba 0.864 0.694 0.340
Ba 0.642 0.459 0.350
Ba 0.375 0.855 0.979
Ba 0.128 0.611 0.984
Ba 0.895 0.006 0.680
Ba 0.648 0.746 0.684
Ba 0.371 0.218 0.320
Ba 0.119 0.972 0.321
Zr 0.245 0.583 0.335
Zr 0.504 0.167 0.662
Ti 0.006 0.326 0.339
Ti 0.001 0.980 0.008
Si 0.500 0.479 0.060
Si 0.769 0.339 0.699
Si 0.008 0.690 0.609
Ge 0.257 0.205 0.983
Ge 0.738 0.805 0.988
Ge 0.273 0.950 0.628
Pb 0.492 0.848 0.313
Pb 0.756 0.087 0.334
O 0.159 0.399 0.897
O 0.379 0.200 0.835
O 0.418 0.422 0.983
O 0.142 0.094 0.007
O 0.118 0.271 0.212
O 0.372 0.084 0.140
O 0.605 0.649 0.482
O 0.861 0.387 0.544
O 0.923 0.562 0.694
O 0.652 0.266 0.675
O 0.679 0.445 0.778
O 0.883 0.191 0.833
O 0.098 0.785 0.176
O 0.375 0.540 0.166
O 0.350 0.744 0.297
O 0.132 0.433 0.365
O 0.125 0.629 0.501
O 0.391 0.389 0.500
O 0.617 0.958 0.840
O 0.846 0.705 0.898
O 0.844 0.896 0.023
O 0.582 0.608 0.972
O 0.626 0.766 0.146
O 0.888 0.508 0.216
O 0.117 0.099 0.544
O 0.351 0.919 0.471
O 0.363 0.063 0.653
O 0.093 0.743 0.686
O 0.099 0.934 0.872
O 0.334 0.767 0.779
O 0.614 0.317 0.179
O 0.879 0.079 0.154
O 0.877 0.199 0.378
O 0.626 0.978 0.298
O 0.625 0.103 0.510
O 0.889 0.854 0.495
Ba has 8 to 11 O at 2.62–3.23 Å (uncounted ones from 3.18); Zr has 6 O at 2.04–2.13 Å; Ti has 4 or 6 O at 1.73–2.19 Å, not counting any longer bonds; Si has 4 O at 1.60–1.68 Å; Ge has 4 O at 1.71–1.80 Å; Pb has 6 O at 2.01–2.31 Å.
Volume 14.26 Å³/atom. Energy +6.3 meV/atom.
By those neighbours, the Ba polyhedra share corners, edges and faces with one another and form a three-dimensional network; the Zr polyhedra share corners with one another and form isolated groups; no two Ti share an anion; no two Si share an anion; no two Ge share an anion; the Pb polyhedra share corners with one another and form isolated groups. All the bonds between cations and anions together form a three-dimensional network.

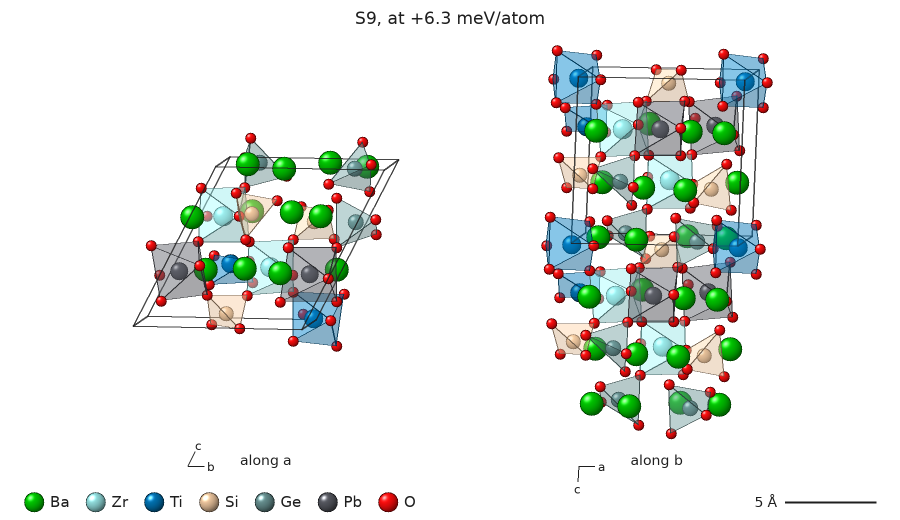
S9, at +6.3 meV/atom, seen along a (left) and along b (right), with its conventional cell outlined. Polyhedra are drawn round Zr, Ti, Si, Ge and Pb, and the bonds of Ba are left out.

S10, with 60 atoms in the cell that was calculated:
P1; a 10.028, b 10.155, c 10.181, α 60.8, β 80.7, γ 70.6
Ba 0.881 0.402 0.997
Ba 0.630 0.158 0.000
Ba 0.382 0.547 0.693
Ba 0.123 0.295 0.678
Ba 0.872 0.696 0.335
Ba 0.648 0.462 0.345
Ba 0.385 0.851 0.986
Ba 0.129 0.610 0.992
Ba 0.902 0.005 0.685
Ba 0.652 0.749 0.691
Ba 0.377 0.212 0.326
Ba 0.127 0.967 0.328
Zr 0.251 0.580 0.339
Zr 0.511 0.167 0.666
Ti 0.012 0.322 0.346
Ti 0.010 0.982 0.010
Si 0.503 0.474 0.065
Si 0.012 0.685 0.615
Si 0.743 0.820 0.987
Ge 0.263 0.203 0.990
Ge 0.776 0.354 0.695
Ge 0.282 0.943 0.636
Pb 0.503 0.842 0.319
Pb 0.762 0.083 0.340
O 0.163 0.396 0.904
O 0.383 0.200 0.839
O 0.421 0.416 0.990
O 0.150 0.088 0.014
O 0.127 0.263 0.220
O 0.380 0.078 0.145
O 0.621 0.640 0.486
O 0.881 0.387 0.533
O 0.925 0.558 0.700
O 0.654 0.272 0.670
O 0.674 0.451 0.793
O 0.895 0.193 0.841
O 0.132 0.624 0.508
O 0.140 0.431 0.367
O 0.105 0.783 0.181
O 0.396 0.383 0.504
O 0.363 0.737 0.302
O 0.379 0.536 0.171
O 0.629 0.963 0.852
O 0.838 0.713 0.911
O 0.850 0.897 0.018
O 0.586 0.603 0.979
O 0.644 0.770 0.140
O 0.899 0.501 0.217
O 0.127 0.094 0.550
O 0.362 0.908 0.480
O 0.374 0.053 0.663
O 0.095 0.738 0.695
O 0.108 0.933 0.876
O 0.339 0.760 0.788
O 0.618 0.312 0.185
O 0.885 0.074 0.160
O 0.883 0.195 0.383
O 0.633 0.974 0.301
O 0.633 0.094 0.519
O 0.895 0.850 0.500
Ba has 8 to 11 O at 2.62–3.18 Å (uncounted ones from 3.22); Zr has 6 O at 2.05–2.13 Å; Ti has 4 or 6 O at 1.73–2.18 Å, not counting any longer bonds; Si has 4 O at 1.59–1.68 Å; Ge has 4 O at 1.71–1.80 Å; Pb has 6 O at 2.03–2.37 Å.
Volume 14.22 Å³/atom. Energy +6.7 meV/atom.
By those neighbours, the Ba polyhedra share corners, edges and faces with one another and form a three-dimensional network; the Zr polyhedra share corners with one another and form isolated groups; no two Ti share an anion; no two Si share an anion; no two Ge share an anion; the Pb polyhedra share corners with one another and form isolated groups. All the bonds between cations and anions together form a three-dimensional network.

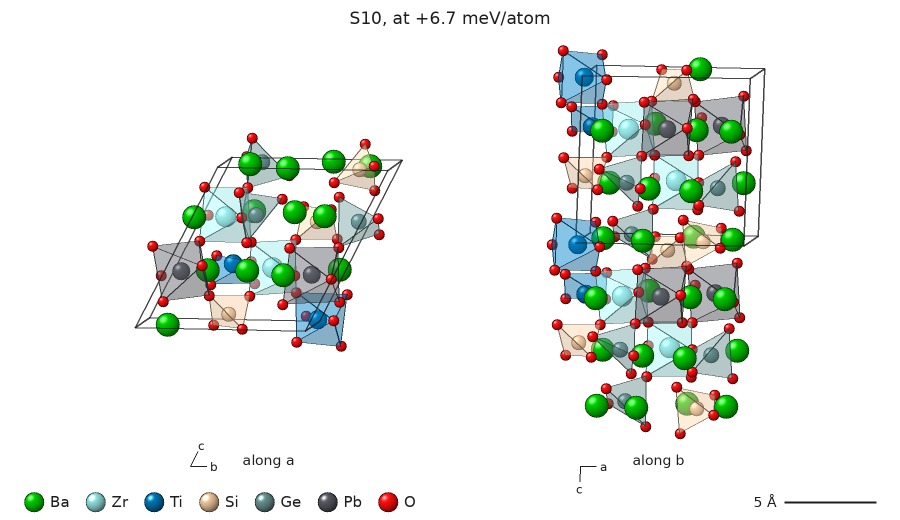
S10, at +6.7 meV/atom, seen along a (left) and along b (right), with its conventional cell outlined. Polyhedra are drawn round Zr, Ti, Si, Ge and Pb, and the bonds of Ba are left out.

S11, with 60 atoms in the cell that was calculated:
P1; a 10.051, b 10.120, c 10.203, α 60.9, β 81.3, γ 70.7
Ba 0.118 0.626 0.983
Ba 0.364 0.873 0.969
Ba 0.640 0.768 0.681
Ba 0.898 0.020 0.675
Ba 0.114 0.988 0.318
Ba 0.361 0.239 0.309
Ba 0.615 0.175 0.991
Ba 0.873 0.413 0.984
Ba 0.112 0.310 0.666
Ba 0.363 0.568 0.684
Ba 0.633 0.475 0.341
Ba 0.862 0.710 0.333
Zr 0.493 0.858 0.314
Zr 0.500 0.181 0.656
Ti 0.995 0.346 0.331
Ti 0.994 0.002 0.003
Si 0.493 0.496 0.052
Si 0.285 0.967 0.608
Si 0.999 0.700 0.610
Ge 0.729 0.823 0.986
Ge 0.251 0.220 0.978
Ge 0.762 0.371 0.686
Pb 0.750 0.101 0.330
Pb 0.240 0.601 0.330
O 0.835 0.721 0.895
O 0.607 0.974 0.838
O 0.574 0.627 0.968
O 0.836 0.915 0.018
O 0.878 0.526 0.206
O 0.617 0.794 0.144
O 0.362 0.931 0.466
O 0.131 0.093 0.540
O 0.078 0.750 0.695
O 0.365 0.072 0.635
O 0.323 0.798 0.754
O 0.093 0.943 0.877
O 0.871 0.098 0.149
O 0.605 0.333 0.174
O 0.620 0.989 0.297
O 0.873 0.213 0.374
O 0.887 0.868 0.489
O 0.624 0.115 0.507
O 0.367 0.212 0.826
O 0.154 0.415 0.890
O 0.134 0.110 0.003
O 0.412 0.439 0.974
O 0.366 0.096 0.133
O 0.109 0.288 0.205
O 0.865 0.400 0.525
O 0.605 0.666 0.470
O 0.640 0.285 0.666
O 0.909 0.575 0.686
O 0.883 0.210 0.832
O 0.662 0.468 0.784
O 0.364 0.562 0.150
O 0.085 0.807 0.180
O 0.124 0.445 0.361
O 0.352 0.756 0.301
O 0.387 0.398 0.492
O 0.124 0.632 0.512
Ba has 9 to 12 O at 2.61–3.22 Å (uncounted ones from 3.23); Zr has 6 O at 1.92–2.28 Å; Ti has 4 or 6 O at 1.72–2.18 Å, not counting any longer bonds; Si has 4 O at 1.60–1.68 Å; Ge has 4 O at 1.71–1.81 Å; Pb has 6 O at 2.06–2.23 Å.
Volume 14.27 Å³/atom. Energy +6.8 meV/atom.
By those neighbours, the Ba polyhedra share corners, edges and faces with one another and form a three-dimensional network; no two Zr share an anion; no two Ti share an anion; no two Si share an anion; no two Ge share an anion; no two Pb share an anion. All the bonds between cations and anions together form a three-dimensional network.

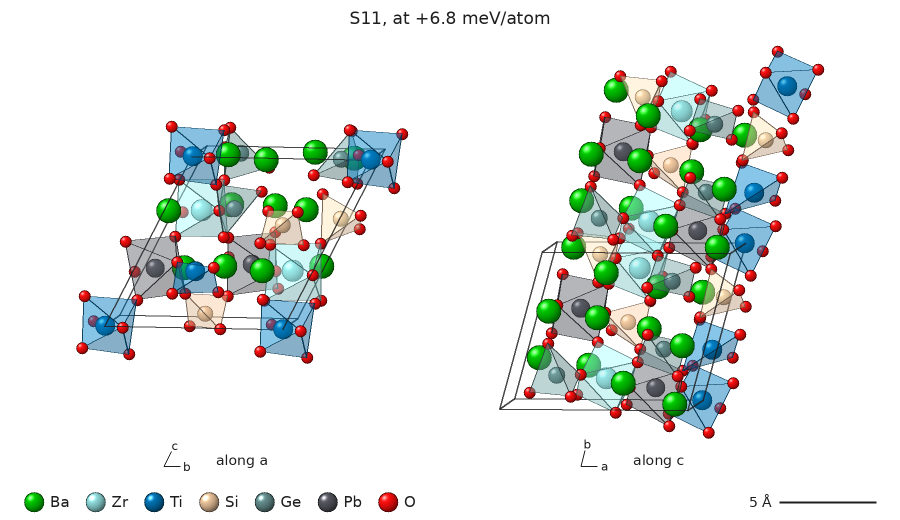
S11, at +6.8 meV/atom, seen along a (left) and along c (right), with its conventional cell outlined. Polyhedra are drawn round Zr, Ti, Si, Ge and Pb, and the bonds of Ba are left out.

S12, with 60 atoms in the cell that was calculated:
P1; a 10.086, b 10.091, c 10.127, α 71.7, β 61.4, γ 80.6
Ba 0.996 0.596 0.151
Ba 0.998 0.851 0.361
Ba 0.697 0.127 0.276
Ba 0.687 0.395 0.499
Ba 0.319 0.588 0.469
Ba 0.341 0.873 0.706
Ba 0.995 0.138 0.658
Ba 0.007 0.347 0.905
Ba 0.673 0.638 0.756
Ba 0.686 0.884 0.050
Ba 0.316 0.132 0.953
Ba 0.295 0.375 0.238
Zr 0.009 0.744 0.745
Zr 0.324 0.001 0.341
Ti 0.679 0.003 0.674
Ti 0.334 0.507 0.838
Si 0.969 0.492 0.565
Si 0.987 0.190 0.320
Si 0.036 0.949 0.984
Ge 0.619 0.757 0.434
Ge 0.385 0.231 0.560
Ge 0.677 0.523 0.106
Pb 0.637 0.270 0.924
Pb 0.361 0.752 0.071
O 0.825 0.115 0.468
O 0.787 0.413 0.184
O 0.982 0.343 0.337
O 0.001 0.159 0.168
O 0.128 0.107 0.353
O 0.212 0.387 0.004
O 0.492 0.634 0.603
O 0.508 0.892 0.366
O 0.687 0.851 0.509
O 0.709 0.668 0.295
O 0.888 0.581 0.460
O 0.886 0.921 0.149
O 0.107 0.096 0.863
O 0.121 0.398 0.519
O 0.306 0.330 0.698
O 0.304 0.123 0.507
O 0.509 0.104 0.620
O 0.486 0.353 0.385
O 0.821 0.639 0.942
O 0.837 0.881 0.693
O 0.009 0.868 0.877
O 0.999 0.614 0.628
O 0.171 0.611 0.791
O 0.179 0.856 0.545
O 0.457 0.152 0.145
O 0.516 0.383 0.810
O 0.605 0.436 0.028
O 0.668 0.112 0.785
O 0.794 0.151 0.974
O 0.839 0.387 0.716
O 0.197 0.635 0.261
O 0.176 0.867 0.019
O 0.334 0.902 0.194
O 0.365 0.623 0.926
O 0.525 0.644 0.162
O 0.520 0.870 0.855
Ba has 8 to 12 O at 2.59–3.21 Å (uncounted ones from 3.12); Zr has 6 O at 2.00–2.29 Å; Ti has 5 O at 1.74–2.23 Å, not counting any longer bonds; Si has 4 O at 1.60–1.68 Å; Ge has 4 O at 1.72–1.81 Å; Pb has 6 O at 1.99–2.34 Å.
Volume 14.32 Å³/atom. Energy +7.2 meV/atom.
By those neighbours, the Ba polyhedra share corners, edges and faces with one another and form a three-dimensional network; the Zr polyhedra share corners with one another and form isolated groups; no two Ti share an anion; no two Si share an anion; no two Ge share an anion; no two Pb share an anion. All the bonds between cations and anions together form a three-dimensional network.

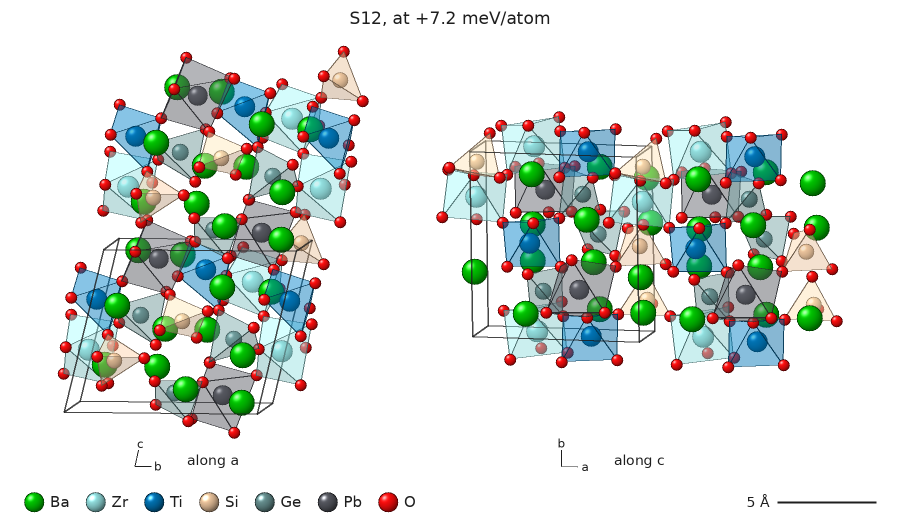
S12, at +7.2 meV/atom, seen along a (left) and along c (right), with its conventional cell outlined. Polyhedra are drawn round Zr, Ti, Si, Ge and Pb, and the bonds of Ba are left out.
